# Infrared spectrum and reflectivity: CrGaS3O12, polymorph F1

The nominal charges in CrGaS3O12 are Cr +3, Ga +3, S +6 and O -2.

Polymorph F1 of CrGaS3O12 has several orderings, and each that is calculated stands for those nearest to it. At 300 K, ordering F1-1 (R-3) stands for 51% and ordering F1-3 (R3) stands for 45% of the polymorph. Orderings that stand for the other 3% weren't taken further.

## Ordering F1-1 (R-3)

### The lines

A vibration absorbs infrared light if it moves charge. Its dipole p is the sum over the atoms of the Born charge times the mass-weighted eigenvector over the root of the mass. The modes are from r²SCAN+rVV10 with a Hubbard U of 3.38 eV on Cr and the Born charges from HSE06, both in our DFT code. A line's strength, averaged over directions, is 974.88 |p|² in km/mol of cells, with p in e/√amu. For the strongest, at 1125 cm⁻¹ (Au), that is 974.88 × 6.04395 = 5892.1 km/mol, or 2946.1 for each of the cell's 2 formula units.

The log of the vibrations tells of the spins and the U.

| cm⁻¹ | µm | Symmetry | Strength (km/mol per formula unit) | Share of all (%) | Share along x, y, z (%) | Kinetic energy and motion |
| --- | --- | --- | --- | --- | --- | --- |
| 107.4 | 93.1 | Eu (⊥ c) | 10.5 | 0.1 | 50 50 0 | O 82%; turns SO₄ groups |
| 120.2 | 83.2 | Au (∥ c) | 3.04 | 0.0 | 0 0 100 | O 84%; turns SO₄ groups |
| 157.9 | 63.3 | Au (∥ c) | 35.1 | 0.2 | 0 0 100 | O 62%, S 25%; shifts SO₄ groups |
| 161.1 | 62.1 | Eu (⊥ c) | 34.3 | 0.2 | 50 50 0 | O 65%, S 16% |
| 185.9 | 53.8 | Eu (⊥ c) | 215 | 1.5 | 50 50 0 | O 80%; turns SO₄ groups |
| 202.9 | 49.3 | Au (∥ c) | 115 | 0.8 | 0 0 100 | O 78%, Ga 21%; turns SO₄ groups |
| 228.9 | 43.7 | Eu (⊥ c) | 19.4 | 0.1 | 50 50 0 | O 72% |
| 247.6 | 40.4 | Au (∥ c) | 70.6 | 0.5 | 0 0 100 | O 89%; turns SO₄ groups |
| 265.1 | 37.7 | Eu (⊥ c) | 45.8 | 0.3 | 50 50 0 | O 77% |
| 281.7 | 35.5 | Eu (⊥ c) | 220 | 1.5 | 50 50 0 | O 53%, Ga 29% |
| 294.5 | 34.0 | Au (∥ c) | 30.6 | 0.2 | 0 0 100 | O 71%, S 27%; shifts SO₄ groups |
| 317.1 | 31.5 | Au (∥ c) | 66.0 | 0.5 | 0 0 100 | O 49%, Ga 35% |
| 344.9 | 29.0 | Au (∥ c) | 509 | 3.5 | 0 0 100 | O 54%, Cr 42% |
| 361.4 | 27.7 | Eu (⊥ c) | 1083 | 7.4 | 50 50 0 | O 48%, Cr 40% |
| 436.7 | 22.9 | Eu (⊥ c) | 28.2 | 0.2 | 50 50 0 | O 97%; bends SO₄ groups |
| 459.0 | 21.8 | Au (∥ c) | 5.90 | 0.0 | 0 0 100 | O 94%; bends SO₄ groups |
| 476.9 | 21.0 | Eu (⊥ c) | 90.0 | 0.6 | 50 50 0 | O 93%; bends SO₄ groups |
| 503.6 | 19.9 | Au (∥ c) | 116 | 0.8 | 0 0 100 | O 86%; bends SO₄ groups |
| 588.2 | 17.0 | Eu (⊥ c) | 116 | 0.8 | 50 50 0 | O 69%, S 30%; bends SO₄ groups |
| 606.1 | 16.5 | Au (∥ c) | 36.9 | 0.3 | 0 0 100 | O 64%, S 30%; bends SO₄ groups |
| 622.5 | 16.1 | Eu (⊥ c) | 158 | 1.1 | 50 50 0 | O 70%, S 27%; bends SO₄ groups |
| 623.8 | 16.0 | Au (∥ c) | 24.1 | 0.2 | 0 0 100 | O 72%, S 28%; bends SO₄ groups |
| 663.4 | 15.1 | Au (∥ c) | 137 | 0.9 | 0 0 100 | O 70%, S 30%; bends SO₄ groups |
| 683.2 | 14.6 | Eu (⊥ c) | 152 | 1.0 | 50 50 0 | O 71%, S 23%; bends SO₄ groups |
| 1059.6 | 9.4 | Eu (⊥ c) | 346 | 2.4 | 50 50 0 | O 93%; stretches S–O |
| 1061.7 | 9.4 | Au (∥ c) | 526 | 3.6 | 0 0 100 | O 93%; stretches S–O |
| 1090.5 | 9.2 | Eu (⊥ c) | 2517 | 17.3 | 50 50 0 | O 64%, S 36%; stretches S–O out of phase |
| 1118.7 | 8.9 | Eu (⊥ c) | 2898 | 19.9 | 50 50 0 | O 59%, S 41%; stretches S–O out of phase |
| 1125.3 | 8.9 | Au (∥ c) | 2946 | 20.2 | 0 0 100 | O 64%, S 36%; stretches S–O out of phase |
| 1156.4 | 8.6 | Eu (⊥ c) | 1771 | 12.2 | 50 50 0 | O 60%, S 40%; stretches S–O out of phase |
| 1238.5 | 8.1 | Au (∥ c) | 10.2 | 0.1 | 0 0 100 | O 62%, S 38%; stretches S–O out of phase |
| 1275.3 | 7.8 | Au (∥ c) | 215 | 1.5 | 0 0 100 | O 62%, S 38%; stretches S–O out of phase |

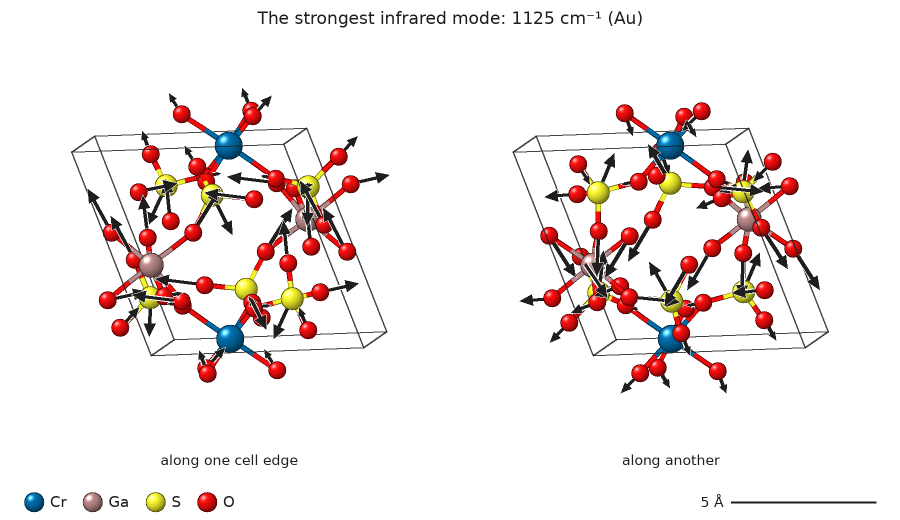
The strongest infrared mode of ordering F1-1 (R-3), at 1125 cm⁻¹ (Au). Its kinetic energy and motion: O 64%, S 36%; stretches S–O out of phase. The arrows give the atoms' displacements, much enlarged and seen along two edges of the cell. Those under 15% of the largest are left out.

### The spectrum

A line's oscillator tensor is S(αβ) = 4π(e²/4πε₀) p(α) p(β)/V, with e²/4πε₀ = 14.400 eV Å and V = 412.71 Å³, times 521.47² to put it in cm⁻². With ε∞, from the permittivity's run, in the last row:

| cm⁻¹ | S xx | yy | zz | yz | xz | xy |
| --- | --- | --- | --- | --- | --- | --- |
| 107.4 | 1284 | 1284 | 0 | 0 | 0 | 0 |
| 120.2 | 0 | 0 | 744 | 0 | 0 | 0 |
| 157.9 | 0 | 0 | 8593 | 0 | 0 | 0 |
| 161.1 | 4193 | 4193 | 0 | 0 | 0 | 0 |
| 185.9 | 26331 | 26331 | 0 | 0 | 0 | 0 |
| 202.9 | 0 | 0 | 28085 | 0 | 0 | 0 |
| 228.9 | 2367 | 2367 | 0 | 0 | 0 | 0 |
| 247.6 | 0 | 0 | 17272 | 0 | 0 | 0 |
| 265.1 | 5598 | 5598 | 0 | 0 | 0 | 0 |
| 281.7 | 26875 | 26875 | 0 | 0 | 0 | 0 |
| 294.5 | 0 | 0 | 7484 | 0 | 0 | 0 |
| 317.1 | 0 | 0 | 16144 | 0 | 0 | 0 |
| 344.9 | 0 | 0 | 124591 | 0 | 0 | 0 |
| 361.4 | 132485 | 132485 | 0 | 0 | 0 | 0 |
| 436.7 | 3447 | 3447 | 0 | 0 | 0 | 0 |
| 459.0 | 0 | 0 | 1443 | 0 | 0 | 0 |
| 476.9 | 11010 | 11010 | 0 | 0 | 0 | 0 |
| 503.6 | 0 | 0 | 28492 | 0 | 0 | 0 |
| 588.2 | 14208 | 14208 | 0 | 0 | 0 | 0 |
| 606.1 | 0 | 0 | 9016 | 0 | 0 | 0 |
| 622.5 | 19273 | 19273 | 0 | 0 | 0 | 0 |
| 623.8 | 0 | 0 | 5884 | 0 | 0 | 0 |
| 663.4 | 0 | 0 | 33462 | 0 | 0 | 0 |
| 683.2 | 18587 | 18587 | 0 | 0 | 0 | 0 |
| 1059.6 | 42355 | 42355 | 0 | 0 | 0 | 0 |
| 1061.7 | 0 | 0 | 128693 | 0 | 0 | 0 |
| 1090.5 | 307771 | 307771 | 0 | 0 | 0 | 0 |
| 1118.7 | 354454 | 354454 | 0 | 0 | 0 | 0 |
| 1125.3 | 0 | 0 | 720607 | 0 | 0 | 0 |
| 1156.4 | 216586 | 216586 | 0 | 0 | 0 | 0 |
| 1238.5 | 0 | 0 | 2488 | 0 | 0 | 0 |
| 1275.3 | 0 | 0 | 52493 | 0 | 0 | 0 |
| ε∞ | 2.770 | 2.770 | 2.736 | 0.000 | 0.000 | 0.000 |

Each line is a damped oscillator, which adds S/(ω₀² − ω² − iγω) to ε∞. A harmonic calculation gives no γ, so for drawing and tabulating the curves it is set to 3 cm⁻¹ plus 2% of ω₀, which is a setting and not a result. The peaks' heights rest on that, and their areas don't. With the complex index N = √ε, the reflectivity at normal incidence is |(N − 1)/(N + 1)|² and the absorption coefficient is 4πω Im N, with ω in cm⁻¹. Where a line is strong enough for its longitudinal frequency to lie well above it compared with the damping, the real part of the permittivity along its polarisation is negative over much of the range between the two, so light of that polarisation is strongly reflected there (a reststrahlen band), with a peak reflectivity that depends on the assumed damping.

| cm⁻¹ | ε xx (real, imaginary) | ε yy (real, imaginary) | ε zz (real, imaginary) | Reflectivity along x, y, z (%) | Mean absorption (cm⁻¹) |
| --- | --- | --- | --- | --- | --- |
| 15 | 6.23, 0.01 | 6.23, 0.01 | 6.35, 0.01 | 18.3 18.3 18.7 | 0.225 |
| 30 | 6.27, 0.01 | 6.27, 0.01 | 6.39, 0.01 | 18.4 18.4 18.8 | 0.931 |
| 45 | 6.34, 0.02 | 6.34, 0.02 | 6.45, 0.02 | 18.6 18.6 18.9 | 2.24 |
| 60 | 6.44, 0.03 | 6.44, 0.03 | 6.55, 0.03 | 18.9 18.9 19.2 | 4.42 |
| 75 | 6.61, 0.05 | 6.61, 0.05 | 6.69, 0.04 | 19.4 19.4 19.6 | 8.30 |
| 90 | 6.92, 0.10 | 6.92, 0.10 | 6.89, 0.06 | 20.2 20.2 20.1 | 18.1 |
| 105 | 7.96, 1.31 | 7.96, 1.31 | 7.24, 0.11 | 23.1 23.1 21.0 | 213 |
| 120 | 6.68, 0.19 | 6.68, 0.19 | 7.51, 1.26 | 19.6 19.6 22.1 | 153 |
| 135 | 7.48, 0.20 | 7.48, 0.20 | 7.95, 0.28 | 21.6 21.6 22.7 | 68.9 |
| 150 | 8.82, 0.53 | 8.82, 0.53 | 10.26, 1.30 | 24.7 24.7 27.7 | 240 |
| 165 | 7.20, 2.18 | 7.20, 2.18 | 4.73, 1.63 | 22.2 22.2 15.3 | 811 |
| 180 | 14.54, 5.39 | 14.54, 5.39 | 8.11, 0.70 | 36.1 36.1 23.2 | 1141 |
| 195 | -0.86, 2.63 | -0.86, 2.63 | 13.25, 3.45 | 31.7 31.7 33.4 | 2585 |
| 210 | 3.58, 0.57 | 3.58, 0.57 | -1.23, 4.05 | 9.8 9.8 36.2 | 1715 |
| 225 | 5.51, 0.98 | 5.51, 0.98 | 4.44, 0.86 | 16.7 16.7 13.2 | 582 |
| 240 | 5.56, 0.48 | 5.56, 0.48 | 8.14, 2.19 | 16.4 16.4 24.2 | 588 |
| 255 | 7.39, 0.82 | 7.39, 0.82 | 1.90, 2.25 | 21.5 21.5 11.8 | 1092 |
| 270 | 7.64, 2.55 | 7.64, 2.55 | 5.09, 0.64 | 23.5 23.5 15.1 | 1188 |
| 285 | 0.04, 7.30 | 0.04, 7.30 | 7.33, 1.02 | 36.8 36.8 21.5 | 4774 |
| 300 | 3.81, 0.90 | 3.81, 0.90 | 6.84, 2.03 | 11.1 11.1 21.2 | 1056 |
| 315 | 6.00, 0.66 | 6.00, 0.66 | 10.46, 5.72 | 17.8 17.8 31.8 | 1481 |
| 330 | 8.35, 1.05 | 8.35, 1.05 | 12.19, 4.38 | 23.8 23.8 32.6 | 1355 |
| 345 | 13.20, 3.27 | 13.20, 3.27 | 1.18, 36.68 | 33.2 33.2 62.5 | 7382 |
| 360 | 12.16, 33.53 | 12.16, 33.53 | -7.94, 3.63 | 57.9 57.9 77.1 | 14693 |
| 375 | -8.37, 4.48 | -8.37, 4.48 | -2.71, 1.04 | 75.0 75.0 72.6 | 12020 |
| 390 | -2.62, 1.17 | -2.62, 1.17 | -0.61, 0.50 | 69.3 69.3 49.8 | 6782 |
| 405 | -0.40, 0.56 | -0.40, 0.56 | 0.54, 0.31 | 38.0 38.0 3.0 | 2836 |
| 420 | 0.86, 0.40 | 0.86, 0.40 | 1.31, 0.23 | 1.2 1.2 0.7 | 908 |
| 435 | 1.61, 0.86 | 1.61, 0.86 | 1.89, 0.20 | 3.8 3.8 2.6 | 1332 |
| 450 | 1.81, 0.35 | 1.81, 0.35 | 2.43, 0.26 | 2.5 2.5 4.9 | 649 |
| 465 | 2.64, 0.55 | 2.64, 0.55 | 2.66, 0.34 | 6.2 6.2 6.0 | 862 |
| 480 | 1.48, 1.58 | 1.48, 1.58 | 3.36, 0.41 | 7.9 7.9 8.8 | 2574 |
| 495 | 1.92, 0.29 | 1.92, 0.29 | 4.57, 1.66 | 2.9 2.9 14.9 | 1231 |
| 510 | 2.39, 0.16 | 2.39, 0.16 | 0.51, 2.28 | 4.6 4.6 16.6 | 2257 |
| 525 | 2.71, 0.13 | 2.71, 0.13 | 1.64, 0.44 | 6.0 6.0 2.2 | 542 |
| 540 | 2.99, 0.13 | 2.99, 0.13 | 2.27, 0.21 | 7.2 7.2 4.2 | 324 |
| 555 | 3.29, 0.17 | 3.29, 0.17 | 2.65, 0.15 | 8.4 8.4 5.8 | 324 |
| 570 | 3.72, 0.33 | 3.72, 0.33 | 2.97, 0.16 | 10.2 10.2 7.1 | 519 |
| 585 | 3.98, 1.52 | 3.98, 1.52 | 3.33, 0.23 | 12.9 12.9 8.6 | 1989 |
| 600 | 2.99, 0.73 | 2.99, 0.73 | 3.77, 0.76 | 7.9 7.9 10.8 | 1543 |
| 615 | 3.82, 1.22 | 3.82, 1.22 | 3.15, 0.81 | 11.7 11.7 8.6 | 2170 |
| 630 | 2.09, 1.15 | 2.09, 1.15 | 3.06, 0.68 | 6.2 6.2 8.0 | 2543 |
| 645 | 2.71, 0.35 | 2.71, 0.35 | 3.79, 0.66 | 6.2 6.2 10.7 | 1030 |
| 660 | 3.23, 0.32 | 3.23, 0.32 | 3.92, 2.75 | 8.2 8.2 16.2 | 2317 |
| 675 | 3.73, 0.93 | 3.73, 0.93 | 1.53, 1.08 | 10.9 10.9 4.8 | 2520 |
| 690 | 2.26, 1.05 | 2.26, 1.05 | 2.23, 0.32 | 6.2 6.2 4.1 | 2269 |
| 705 | 2.64, 0.27 | 2.64, 0.27 | 2.61, 0.17 | 5.8 5.8 5.6 | 644 |
| 720 | 2.94, 0.14 | 2.94, 0.14 | 2.84, 0.11 | 7.0 7.0 6.5 | 345 |
| 735 | 3.14, 0.10 | 3.14, 0.10 | 3.01, 0.09 | 7.7 7.7 7.3 | 250 |
| 750 | 3.28, 0.08 | 3.28, 0.08 | 3.15, 0.08 | 8.3 8.3 7.8 | 211 |
| 765 | 3.41, 0.07 | 3.41, 0.07 | 3.28, 0.07 | 8.8 8.8 8.3 | 193 |
| 780 | 3.52, 0.07 | 3.52, 0.07 | 3.39, 0.07 | 9.3 9.3 8.8 | 187 |
| 795 | 3.63, 0.07 | 3.63, 0.07 | 3.50, 0.07 | 9.7 9.7 9.2 | 187 |
| 810 | 3.74, 0.07 | 3.74, 0.07 | 3.60, 0.07 | 10.1 10.1 9.6 | 193 |
| 825 | 3.85, 0.08 | 3.85, 0.08 | 3.71, 0.07 | 10.5 10.5 10.0 | 204 |
| 840 | 3.96, 0.08 | 3.96, 0.08 | 3.81, 0.08 | 11.0 11.0 10.4 | 218 |
| 855 | 4.07, 0.09 | 4.07, 0.09 | 3.93, 0.09 | 11.4 11.4 10.8 | 237 |
| 870 | 4.20, 0.10 | 4.20, 0.10 | 4.05, 0.09 | 11.8 11.8 11.3 | 262 |
| 885 | 4.34, 0.11 | 4.34, 0.11 | 4.18, 0.10 | 12.3 12.3 11.8 | 292 |
| 900 | 4.49, 0.13 | 4.49, 0.13 | 4.32, 0.12 | 12.9 12.9 12.3 | 330 |
| 915 | 4.66, 0.14 | 4.66, 0.14 | 4.48, 0.14 | 13.5 13.5 12.8 | 378 |
| 930 | 4.85, 0.17 | 4.85, 0.17 | 4.66, 0.16 | 14.1 14.1 13.5 | 439 |
| 945 | 5.07, 0.20 | 5.07, 0.20 | 4.87, 0.19 | 14.8 14.8 14.2 | 518 |
| 960 | 5.34, 0.24 | 5.34, 0.24 | 5.12, 0.23 | 15.7 15.7 15.0 | 623 |
| 975 | 5.66, 0.30 | 5.66, 0.30 | 5.43, 0.28 | 16.7 16.7 16.0 | 765 |
| 990 | 6.07, 0.39 | 6.07, 0.39 | 5.81, 0.37 | 17.9 17.9 17.2 | 969 |
| 1005 | 6.60, 0.52 | 6.60, 0.52 | 6.32, 0.51 | 19.4 19.4 18.7 | 1280 |
| 1020 | 7.32, 0.76 | 7.32, 0.76 | 7.02, 0.76 | 21.3 21.3 20.6 | 1806 |
| 1035 | 8.35, 1.23 | 8.35, 1.23 | 8.06, 1.36 | 23.9 23.9 23.4 | 2875 |
| 1050 | 9.76, 2.52 | 9.76, 2.52 | 9.35, 3.31 | 27.5 27.5 27.5 | 5862 |
| 1065 | 10.34, 4.37 | 10.34, 4.37 | 6.52, 5.73 | 30.1 30.1 27.4 | 10566 |
| 1080 | 12.47, 8.50 | 12.47, 8.50 | 7.00, 3.38 | 36.9 36.9 23.5 | 13167 |
| 1095 | 5.19, 13.32 | 5.19, 13.32 | 10.15, 4.39 | 42.0 42.0 29.9 | 22666 |
| 1110 | 4.85, 12.45 | 4.85, 12.45 | 13.96, 10.66 | 40.8 40.8 40.1 | 25427 |
| 1125 | -3.68, 12.37 | -3.68, 12.37 | 2.33, 25.29 | 52.8 52.8 56.0 | 43152 |
| 1140 | -2.19, 6.76 | -2.19, 6.76 | -10.35, 10.86 | 44.2 44.2 68.0 | 37592 |
| 1155 | -2.78, 8.89 | -2.78, 8.89 | -6.88, 4.00 | 48.1 48.1 71.8 | 36963 |
| 1170 | -5.67, 4.42 | -5.67, 4.42 | -4.29, 1.98 | 64.9 64.9 72.0 | 35255 |
| 1185 | -3.90, 1.88 | -3.90, 1.88 | -2.69, 1.18 | 70.4 70.4 69.6 | 28459 |
| 1200 | -2.54, 1.04 | -2.54, 1.04 | -1.62, 0.81 | 70.8 70.8 64.1 | 22941 |
| 1215 | -1.64, 0.67 | -1.64, 0.67 | -0.84, 0.62 | 68.7 68.7 52.3 | 18260 |
| 1230 | -1.01, 0.48 | -1.01, 0.48 | -0.23, 0.58 | 64.1 64.1 29.3 | 13980 |
| 1245 | -0.54, 0.36 | -0.54, 0.36 | 0.26, 0.63 | 56.0 56.0 10.2 | 10417 |
| 1260 | -0.17, 0.28 | -0.17, 0.28 | 0.73, 0.94 | 40.9 40.9 5.5 | 7813 |
| 1275 | 0.12, 0.22 | 0.12, 0.22 | 0.30, 1.65 | 18.4 18.4 14.8 | 7211 |
| 1290 | 0.36, 0.19 | 0.36, 0.19 | -0.22, 0.86 | 6.4 6.4 24.1 | 5656 |
| 1305 | 0.56, 0.16 | 0.56, 0.16 | 0.12, 0.41 | 2.3 2.3 15.4 | 3271 |
| 1320 | 0.73, 0.13 | 0.73, 0.13 | 0.42, 0.25 | 0.8 0.8 5.0 | 1892 |
| 1335 | 0.87, 0.11 | 0.87, 0.11 | 0.65, 0.18 | 0.2 0.2 1.5 | 1308 |
| 1350 | 1.00, 0.10 | 1.00, 0.10 | 0.82, 0.14 | 0.1 0.1 0.4 | 1001 |
| 1365 | 1.11, 0.09 | 1.11, 0.09 | 0.97, 0.12 | 0.1 0.1 0.1 | 809 |
| 1380 | 1.21, 0.08 | 1.21, 0.08 | 1.09, 0.10 | 0.3 0.3 0.1 | 676 |
| 1395 | 1.30, 0.07 | 1.30, 0.07 | 1.20, 0.08 | 0.4 0.4 0.2 | 579 |
| 1410 | 1.38, 0.06 | 1.38, 0.06 | 1.29, 0.07 | 0.7 0.7 0.4 | 503 |
| 1425 | 1.45, 0.06 | 1.45, 0.06 | 1.37, 0.06 | 0.9 0.9 0.6 | 444 |
| 1440 | 1.51, 0.05 | 1.51, 0.05 | 1.44, 0.06 | 1.1 1.1 0.8 | 395 |
| 1455 | 1.57, 0.05 | 1.57, 0.05 | 1.51, 0.05 | 1.3 1.3 1.0 | 355 |
| 1470 | 1.63, 0.04 | 1.63, 0.04 | 1.56, 0.05 | 1.5 1.5 1.2 | 321 |
| 1485 | 1.68, 0.04 | 1.68, 0.04 | 1.62, 0.04 | 1.7 1.7 1.4 | 293 |
| 1500 | 1.72, 0.04 | 1.72, 0.04 | 1.67, 0.04 | 1.8 1.8 1.6 | 268 |
| 1515 | 1.77, 0.03 | 1.77, 0.03 | 1.71, 0.04 | 2.0 2.0 1.8 | 247 |

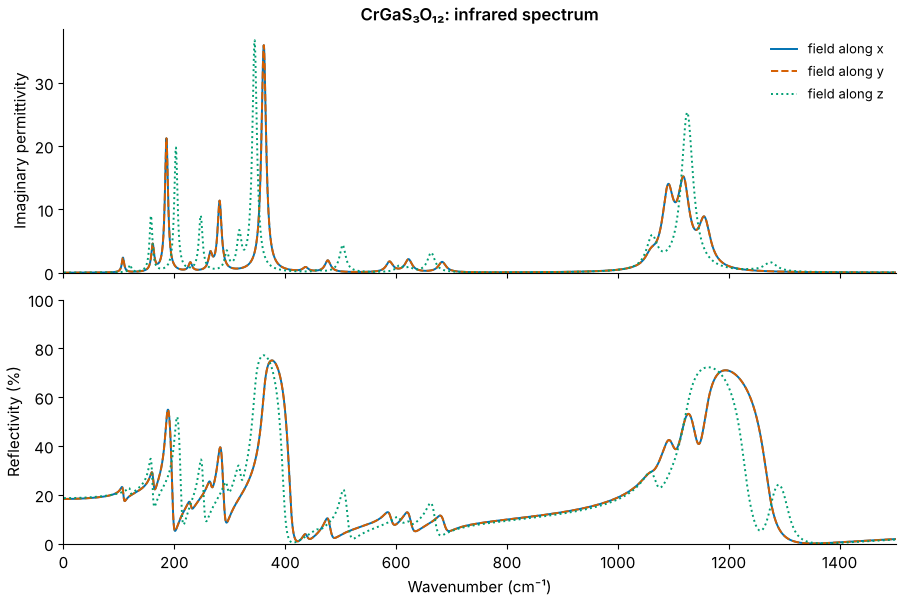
The imaginary permittivity (top) and the reflectivity at normal incidence (bottom) of ordering F1-1 (R-3), for light polarised along each Cartesian axis. Each line has an assumed width of 3 cm⁻¹ plus 2% of its frequency.

Without damping, the widest bands of negative permittivity are 1157–1269 cm⁻¹ along x and y; 1126–1232 cm⁻¹ along z.

### Error bars

The whole strength is 14551 ± 1 km/mol per formula unit. Worked out again, it changes by 0.2 with the field's response from the other k-mesh.

The error bars are numerical, and rounded up. They leave out the functional's own error, which is usually the larger, and all effects of temperature.

## Ordering F1-3 (R3)

### The lines

A vibration absorbs infrared light if it moves charge. Its dipole p is the sum over the atoms of the Born charge times the mass-weighted eigenvector over the root of the mass. The modes are from r²SCAN+rVV10 with a Hubbard U of 3.38 eV on Cr and the Born charges from HSE06, both in our DFT code. A line's strength, averaged over directions, is 974.88 |p|² in km/mol of cells, with p in e/√amu. For the strongest, at 1118 cm⁻¹ (E), that is 974.88 × 6.62887 = 6462.4 km/mol, or 3231.2 for each of the cell's 2 formula units.

The log of the vibrations tells of the spins and the U.

| cm⁻¹ | µm | Symmetry | Strength (km/mol per formula unit) | Share of all (%) | Share along x, y, z (%) | Kinetic energy and motion |
| --- | --- | --- | --- | --- | --- | --- |
| 83.8 | 119.3 | E (⊥ c) | 0.465 | 0.0 | 50 50 0 | O 87%; turns SO₄ groups |
| 107.0 | 93.5 | E (⊥ c) | 9.47 | 0.1 | 50 50 0 | O 83%; turns SO₄ groups |
| 121.0 | 82.7 | A (∥ c) | 1.03 | 0.0 | 0 0 100 | O 84%; turns SO₄ groups |
| 123.3 | 81.1 | E (⊥ c) | 1.11 | 0.0 | 50 50 0 | O 69%, S 20%; shifts SO₄ groups |
| 127.0 | 78.7 | A (∥ c) | 0.163 | 0.0 | 0 0 100 | O 68%, Ga 22%; turns SO₄ groups |
| 156.0 | 64.1 | E (⊥ c) | 0.264 | 0.0 | 50 50 0 | O 57%, Ga 31% |
| 156.8 | 63.8 | A (∥ c) | 24.8 | 0.2 | 0 0 100 | O 48%, Ga 31%, S 21%; shifts SO₄ groups |
| 164.4 | 60.8 | A (∥ c) | 6.18 | 0.0 | 0 0 100 | O 57%, S 22%; shifts SO₄ groups |
| 167.4 | 59.7 | E (⊥ c) | 7.64 | 0.1 | 50 50 0 | O 73% |
| 178.8 | 55.9 | E (⊥ c) | 87.6 | 0.6 | 50 50 0 | O 43%, Ga 33%, S 15% |
| 180.6 | 55.4 | A (∥ c) | 30.1 | 0.2 | 0 0 100 | O 60%, S 25%; shifts SO₄ groups |
| 190.3 | 52.5 | E (⊥ c) | 130 | 0.9 | 50 50 0 | O 78%; turns SO₄ groups |
| 203.4 | 49.2 | E (⊥ c) | 2.80 | 0.0 | 50 50 0 | O 72%, S 16% |
| 203.5 | 49.1 | A (∥ c) | 68.7 | 0.5 | 0 0 100 | O 70%, Ga 21% |
| 215.7 | 46.4 | A (∥ c) | 12.8 | 0.1 | 0 0 100 | O 83%; turns SO₄ groups |
| 226.6 | 44.1 | E (⊥ c) | 81.9 | 0.6 | 50 50 0 | O 74% |
| 234.4 | 42.7 | A (∥ c) | 18.5 | 0.1 | 0 0 100 | O 79% |
| 239.4 | 41.8 | A (∥ c) | 88.8 | 0.6 | 0 0 100 | O 84%; turns SO₄ groups |
| 261.9 | 38.2 | E (⊥ c) | 35.7 | 0.2 | 50 50 0 | O 73% |
| 264.8 | 37.8 | A (∥ c) | 0.0007 | 0.0 | 0 0 100 | O 69%, Cr 16% |
| 276.5 | 36.2 | E (⊥ c) | 38.3 | 0.3 | 50 50 0 | O 82% |
| 291.3 | 34.3 | A (∥ c) | 30.1 | 0.2 | 0 0 100 | O 69%, S 17% |
| 291.9 | 34.3 | E (⊥ c) | 52.8 | 0.4 | 50 50 0 | O 60%, Ga 18% |
| 301.4 | 33.2 | A (∥ c) | 5.69 | 0.0 | 0 0 100 | O 57%, Ga 26%, S 16% |
| 308.3 | 32.4 | E (⊥ c) | 332 | 2.3 | 50 50 0 | O 54%, Ga 37% |
| 325.1 | 30.8 | A (∥ c) | 0.103 | 0.0 | 0 0 100 | O 72%, S 19%; shifts SO₄ groups |
| 346.1 | 28.9 | A (∥ c) | 306 | 2.1 | 0 0 100 | O 50%, Cr 41% |
| 350.8 | 28.5 | E (⊥ c) | 163 | 1.1 | 50 50 0 | O 54%, Cr 35% |
| 358.8 | 27.9 | A (∥ c) | 274 | 1.9 | 0 0 100 | O 55%, Cr 37% |
| 372.8 | 26.8 | E (⊥ c) | 665 | 4.5 | 50 50 0 | Cr 51%, O 43% |
| 438.5 | 22.8 | E (⊥ c) | 51.0 | 0.3 | 50 50 0 | O 96%; bends SO₄ groups |
| 457.1 | 21.9 | E (⊥ c) | 13.8 | 0.1 | 50 50 0 | O 94%; bends SO₄ groups |
| 462.4 | 21.6 | A (∥ c) | 1.09 | 0.0 | 0 0 100 | O 95%; bends SO₄ groups |
| 468.8 | 21.3 | E (⊥ c) | 37.3 | 0.3 | 50 50 0 | O 96%; bends SO₄ groups |
| 473.0 | 21.1 | A (∥ c) | 23.7 | 0.2 | 0 0 100 | O 88%; bends SO₄ groups |
| 475.9 | 21.0 | A (∥ c) | 2.04 | 0.0 | 0 0 100 | O 97%; bends SO₄ groups |
| 487.8 | 20.5 | E (⊥ c) | 34.0 | 0.2 | 50 50 0 | O 91%; bends SO₄ groups |
| 493.9 | 20.2 | A (∥ c) | 62.6 | 0.4 | 0 0 100 | O 89%; bends SO₄ groups |
| 589.0 | 17.0 | E (⊥ c) | 119 | 0.8 | 50 50 0 | O 69%, S 30%; bends SO₄ groups |
| 595.2 | 16.8 | E (⊥ c) | 15.9 | 0.1 | 50 50 0 | O 69%, S 29%; bends SO₄ groups |
| 603.1 | 16.6 | A (∥ c) | 24.4 | 0.2 | 0 0 100 | O 68%, S 28%; bends SO₄ groups |
| 606.8 | 16.5 | A (∥ c) | 6.97 | 0.0 | 0 0 100 | O 71%, S 28%; bends SO₄ groups |
| 624.4 | 16.0 | E (⊥ c) | 182 | 1.2 | 50 50 0 | O 70%, S 27%; bends SO₄ groups |
| 624.8 | 16.0 | A (∥ c) | 22.1 | 0.2 | 0 0 100 | O 72%, S 28%; bends SO₄ groups |
| 629.8 | 15.9 | E (⊥ c) | 10.5 | 0.1 | 50 50 0 | O 73%, S 23%; bends SO₄ groups |
| 633.3 | 15.8 | A (∥ c) | 1.45 | 0.0 | 0 0 100 | O 70%, S 24%; bends SO₄ groups |
| 660.5 | 15.1 | A (∥ c) | 157 | 1.1 | 0 0 100 | O 70%, S 30%; bends SO₄ groups |
| 664.5 | 15.0 | E (⊥ c) | 5.84 | 0.0 | 50 50 0 | O 71%, S 27%; bends SO₄ groups |
| 679.4 | 14.7 | E (⊥ c) | 96.7 | 0.7 | 50 50 0 | O 71%, S 24%; bends SO₄ groups |
| 686.6 | 14.6 | A (∥ c) | 9.73 | 0.1 | 0 0 100 | O 71%, S 22%; bends SO₄ groups |
| 1055.7 | 9.5 | E (⊥ c) | 57.1 | 0.4 | 50 50 0 | O 92%; stretches S–O |
| 1061.8 | 9.4 | E (⊥ c) | 66.5 | 0.5 | 50 50 0 | O 94%; stretches S–O |
| 1062.6 | 9.4 | A (∥ c) | 418 | 2.9 | 0 0 100 | O 93%; stretches S–O |
| 1077.4 | 9.3 | A (∥ c) | 43.3 | 0.3 | 0 0 100 | O 95%; stretches S–O |
| 1089.8 | 9.2 | E (⊥ c) | 784 | 5.4 | 50 50 0 | O 63%, S 37%; stretches S–O out of phase |
| 1100.2 | 9.1 | E (⊥ c) | 1208 | 8.3 | 50 50 0 | O 62%, S 38%; stretches S–O out of phase |
| 1113.3 | 9.0 | A (∥ c) | 1616 | 11.0 | 0 0 100 | O 66%, S 34%; stretches S–O out of phase |
| 1117.7 | 8.9 | E (⊥ c) | 3231 | 22.1 | 50 50 0 | O 60%, S 40%; stretches S–O out of phase |
| 1126.6 | 8.9 | A (∥ c) | 1271 | 8.7 | 0 0 100 | O 59%, S 41%; stretches S–O out of phase |
| 1135.0 | 8.8 | E (⊥ c) | 1605 | 11.0 | 50 50 0 | O 61%, S 39%; stretches S–O out of phase |
| 1140.6 | 8.8 | E (⊥ c) | 247 | 1.7 | 50 50 0 | O 60%, S 40%; stretches S–O out of phase |
| 1161.3 | 8.6 | E (⊥ c) | 312 | 2.1 | 50 50 0 | O 59%, S 41%; stretches S–O out of phase |
| 1162.3 | 8.6 | A (∥ c) | 174 | 1.2 | 0 0 100 | O 59%, S 41%; stretches S–O out of phase |
| 1238.5 | 8.1 | A (∥ c) | 40.8 | 0.3 | 0 0 100 | O 63%, S 37%; stretches S–O out of phase |
| 1272.3 | 7.9 | A (∥ c) | 170 | 1.2 | 0 0 100 | O 62%, S 38%; stretches S–O out of phase |
| 1275.0 | 7.8 | A (∥ c) | 37.7 | 0.3 | 0 0 100 | O 60%, S 40%; stretches S–O out of phase |

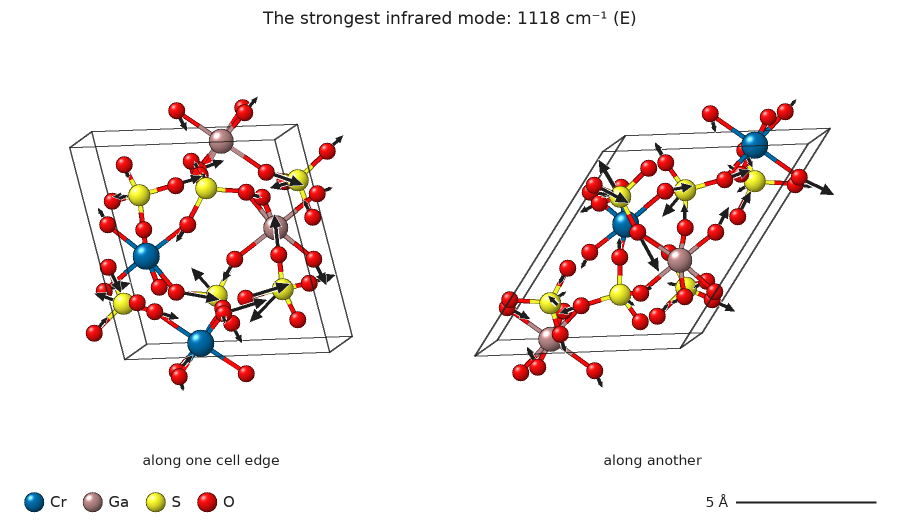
The strongest infrared mode of ordering F1-3 (R3), at 1118 cm⁻¹ (E). Its kinetic energy and motion: O 60%, S 40%; stretches S–O out of phase. One of its partners is drawn. The arrows give the atoms' displacements, much enlarged and seen along two edges of the cell. Those under 15% of the largest are left out.

### The spectrum

A line's oscillator tensor is S(αβ) = 4π(e²/4πε₀) p(α) p(β)/V, with e²/4πε₀ = 14.400 eV Å and V = 412.31 Å³, times 521.47² to put it in cm⁻². With ε∞, from the permittivity's run, in the last row:

| cm⁻¹ | S xx | yy | zz | yz | xz | xy |
| --- | --- | --- | --- | --- | --- | --- |
| 83.8 | 57 | 57 | 0 | 0 | 0 | 0 |
| 107.0 | 1159 | 1159 | 0 | 0 | 0 | 0 |
| 121.0 | 0 | 0 | 251 | 0 | 0 | 0 |
| 123.3 | 136 | 136 | 0 | 0 | 0 | 0 |
| 127.0 | 0 | 0 | 40 | 0 | 0 | 0 |
| 156.0 | 32 | 32 | 0 | 0 | 0 | 0 |
| 156.8 | 0 | 0 | 6080 | 0 | 0 | 0 |
| 164.4 | 0 | 0 | 1513 | 0 | 0 | 0 |
| 167.4 | 935 | 935 | 0 | 0 | 0 | 0 |
| 178.8 | 10725 | 10725 | 0 | 1 | 0 | 0 |
| 180.6 | 0 | 0 | 7361 | -1 | 0 | 0 |
| 190.3 | 15862 | 15862 | 0 | 1 | 0 | 0 |
| 203.4 | 343 | 343 | 0 | 0 | 0 | 0 |
| 203.5 | 0 | 0 | 16821 | -1 | 0 | 0 |
| 215.7 | 0 | 0 | 3126 | 0 | 0 | 0 |
| 226.6 | 10023 | 10023 | 0 | 1 | 0 | 0 |
| 234.4 | 0 | 0 | 4522 | 0 | 0 | 0 |
| 239.4 | 0 | 0 | 21746 | -2 | -1 | 0 |
| 261.9 | 4369 | 4369 | 0 | 0 | 0 | 0 |
| 264.8 | 0 | 0 | 0 | 0 | 0 | 0 |
| 276.5 | 4691 | 4691 | 0 | 0 | 0 | 0 |
| 291.3 | 0 | 0 | 7373 | -1 | 0 | 0 |
| 291.9 | 6460 | 6460 | 0 | 1 | 0 | 0 |
| 301.4 | 0 | 0 | 1394 | 0 | 0 | 0 |
| 308.3 | 40660 | 40660 | 0 | 3 | 1 | 0 |
| 325.1 | 0 | 0 | 25 | 0 | 0 | 0 |
| 346.1 | 0 | 0 | 74979 | -6 | -2 | 0 |
| 350.8 | 20000 | 20000 | 0 | 2 | 0 | 0 |
| 358.8 | 0 | 0 | 67113 | -6 | -2 | 0 |
| 372.8 | 81429 | 81429 | 0 | 7 | 2 | 0 |
| 438.5 | 6242 | 6242 | 0 | 1 | 0 | 0 |
| 457.1 | 1690 | 1690 | 0 | 0 | 0 | 0 |
| 462.4 | 0 | 0 | 267 | 0 | 0 | 0 |
| 468.8 | 4561 | 4561 | 0 | 0 | 0 | 0 |
| 473.0 | 0 | 0 | 5808 | 0 | 0 | 0 |
| 475.9 | 0 | 0 | 500 | 0 | 0 | 0 |
| 487.8 | 4162 | 4162 | 0 | 0 | 0 | 0 |
| 493.9 | 0 | 0 | 15327 | -1 | 0 | 0 |
| 589.0 | 14572 | 14572 | 0 | 1 | 0 | 0 |
| 595.2 | 1943 | 1943 | 0 | 0 | 0 | 0 |
| 603.1 | 0 | 0 | 5985 | 0 | 0 | 0 |
| 606.8 | 0 | 0 | 1706 | 0 | 0 | 0 |
| 624.4 | 22322 | 22322 | 0 | 2 | 1 | 0 |
| 624.8 | 0 | 0 | 5407 | 0 | 0 | 0 |
| 629.8 | 1279 | 1279 | 0 | 0 | 0 | 0 |
| 633.3 | 0 | 0 | 355 | 0 | 0 | 0 |
| 660.5 | 0 | 0 | 38527 | -3 | -1 | 0 |
| 664.5 | 715 | 715 | 0 | 0 | 0 | 0 |
| 679.4 | 11832 | 11832 | 0 | 1 | 0 | 0 |
| 686.6 | 0 | 0 | 2382 | 0 | 0 | 0 |
| 1055.7 | 6984 | 6984 | 0 | 1 | 0 | 0 |
| 1061.8 | 8140 | 8140 | 0 | 1 | 0 | 0 |
| 1062.6 | 0 | 0 | 102306 | -8 | -2 | 0 |
| 1077.4 | 0 | 0 | 10605 | -1 | 0 | 0 |
| 1089.8 | 96012 | 96012 | 0 | 8 | 2 | 0 |
| 1100.2 | 147875 | 147875 | 0 | 12 | 4 | 0 |
| 1113.3 | 0 | 0 | 395643 | -32 | -9 | 0 |
| 1117.7 | 395559 | 395559 | 0 | 32 | 9 | 0 |
| 1126.6 | 0 | 0 | 311260 | -26 | -7 | 0 |
| 1135.0 | 196510 | 196510 | 0 | 16 | 5 | 0 |
| 1140.6 | 30200 | 30200 | 0 | 2 | 1 | 0 |
| 1161.3 | 38169 | 38169 | 0 | 3 | 1 | 0 |
| 1162.3 | 0 | 0 | 42647 | -4 | -1 | 0 |
| 1238.5 | 0 | 0 | 9986 | -1 | 0 | 0 |
| 1272.3 | 0 | 0 | 41548 | -3 | -1 | 0 |
| 1275.0 | 0 | 0 | 9242 | -1 | 0 | 0 |
| ε∞ | 2.769 | 2.769 | 2.755 | 0.000 | 0.000 | 0.000 |

Each line is a damped oscillator, which adds S/(ω₀² − ω² − iγω) to ε∞. A harmonic calculation gives no γ, so for drawing and tabulating the curves it is set to 3 cm⁻¹ plus 2% of ω₀, which is a setting and not a result. The peaks' heights rest on that, and their areas don't. With the complex index N = √ε, the reflectivity at normal incidence is |(N − 1)/(N + 1)|² and the absorption coefficient is 4πω Im N, with ω in cm⁻¹. Where a line is strong enough for its longitudinal frequency to lie well above it compared with the damping, the real part of the permittivity along its polarisation is negative over much of the range between the two, so light of that polarisation is strongly reflected there (a reststrahlen band), with a peak reflectivity that depends on the assumed damping.

| cm⁻¹ | ε xx (real, imaginary) | ε yy (real, imaginary) | ε zz (real, imaginary) | Reflectivity along x, y, z (%) | Mean absorption (cm⁻¹) |
| --- | --- | --- | --- | --- | --- |
| 15 | 6.24, 0.01 | 6.24, 0.01 | 6.46, 0.01 | 18.3 18.3 18.9 | 0.224 |
| 30 | 6.28, 0.01 | 6.28, 0.01 | 6.49, 0.01 | 18.4 18.4 19.0 | 0.927 |
| 45 | 6.34, 0.02 | 6.34, 0.02 | 6.55, 0.02 | 18.6 18.6 19.2 | 2.23 |
| 60 | 6.45, 0.03 | 6.45, 0.03 | 6.65, 0.03 | 18.9 18.9 19.5 | 4.44 |
| 75 | 6.63, 0.06 | 6.63, 0.06 | 6.78, 0.04 | 19.4 19.4 19.8 | 9.17 |
| 90 | 6.84, 0.11 | 6.84, 0.11 | 6.98, 0.06 | 20.0 20.0 20.3 | 19.9 |
| 105 | 7.78, 1.40 | 7.78, 1.40 | 7.27, 0.09 | 22.8 22.8 21.1 | 228 |
| 120 | 6.74, 0.25 | 6.74, 0.25 | 7.75, 0.47 | 19.7 19.7 22.3 | 91.4 |
| 135 | 7.26, 0.17 | 7.26, 0.17 | 8.26, 0.27 | 21.0 21.0 23.4 | 61.7 |
| 150 | 8.18, 0.30 | 8.18, 0.30 | 10.50, 1.32 | 23.2 23.2 28.2 | 193 |
| 165 | 10.26, 1.34 | 10.26, 1.34 | 6.60, 2.63 | 27.7 27.7 21.5 | 635 |
| 180 | 6.89, 9.35 | 6.89, 9.35 | 8.69, 6.51 | 34.9 34.9 30.9 | 3104 |
| 195 | -0.79, 4.76 | -0.79, 4.76 | 9.71, 2.31 | 34.4 34.4 27.3 | 3038 |
| 210 | 4.47, 0.89 | 4.47, 0.89 | 2.87, 3.67 | 13.3 13.3 18.7 | 1201 |
| 225 | 6.89, 5.29 | 6.89, 5.29 | 6.78, 1.86 | 26.9 26.9 20.9 | 2120 |
| 240 | 4.34, 0.74 | 4.34, 0.74 | 1.56, 12.46 | 12.7 12.7 43.7 | 2714 |
| 255 | 6.57, 0.96 | 6.57, 0.96 | 2.27, 1.02 | 19.6 19.6 6.1 | 752 |
| 270 | 6.70, 1.49 | 6.70, 1.49 | 4.67, 0.56 | 20.3 20.3 13.7 | 791 |
| 285 | 7.67, 1.88 | 7.67, 1.88 | 6.81, 1.35 | 22.9 22.9 20.5 | 1114 |
| 300 | 9.98, 4.22 | 9.98, 4.22 | 5.63, 1.53 | 29.4 29.4 17.6 | 2047 |
| 315 | -1.28, 5.04 | -1.28, 5.04 | 7.87, 1.00 | 37.8 37.8 22.7 | 4987 |
| 330 | 4.05, 1.32 | 4.05, 1.32 | 12.14, 2.57 | 12.7 12.7 31.4 | 1402 |
| 345 | 8.24, 3.44 | 8.24, 3.44 | 13.58, 23.16 | 25.8 25.8 51.2 | 5420 |
| 360 | 7.25, 4.48 | 7.25, 4.48 | -7.88, 19.83 | 25.8 25.8 62.3 | 8171 |
| 375 | -6.07, 17.90 | -6.07, 17.90 | -5.41, 2.31 | 59.4 59.4 75.2 | 14834 |
| 390 | -3.46, 1.94 | -3.46, 1.94 | -1.74, 0.80 | 66.2 66.2 66.3 | 8505 |
| 405 | -0.48, 0.69 | -0.48, 0.69 | -0.08, 0.43 | 36.7 36.7 25.9 | 3615 |
| 420 | 1.00, 0.47 | 1.00, 0.47 | 0.91, 0.29 | 1.3 1.3 0.6 | 1066 |
| 435 | 2.02, 1.16 | 2.02, 1.16 | 1.63, 0.23 | 6.0 6.0 1.7 | 1604 |
| 450 | 1.69, 0.63 | 1.69, 0.63 | 2.26, 0.27 | 2.9 2.9 4.2 | 1061 |
| 465 | 2.18, 0.92 | 2.18, 0.92 | 2.97, 0.66 | 5.5 5.5 7.7 | 1551 |
| 480 | 2.11, 0.60 | 2.11, 0.60 | 2.61, 1.01 | 4.2 4.2 7.2 | 1440 |
| 495 | 1.92, 0.44 | 1.92, 0.44 | 1.78, 2.51 | 3.2 3.2 13.3 | 2327 |
| 510 | 2.40, 0.17 | 2.40, 0.17 | 1.66, 0.44 | 4.7 4.7 2.2 | 594 |
| 525 | 2.73, 0.13 | 2.73, 0.13 | 2.24, 0.19 | 6.1 6.1 4.1 | 312 |
| 540 | 3.02, 0.13 | 3.02, 0.13 | 2.60, 0.13 | 7.3 7.3 5.5 | 267 |
| 555 | 3.34, 0.17 | 3.34, 0.17 | 2.88, 0.12 | 8.6 8.6 6.7 | 306 |
| 570 | 3.79, 0.34 | 3.79, 0.34 | 3.16, 0.14 | 10.4 10.4 7.9 | 516 |
| 585 | 4.20, 1.52 | 4.20, 1.52 | 3.50, 0.23 | 13.5 13.5 9.3 | 1944 |
| 600 | 2.88, 0.95 | 2.88, 0.95 | 3.79, 0.84 | 8.0 8.0 11.0 | 1919 |
| 615 | 3.85, 1.18 | 3.85, 1.18 | 3.45, 0.65 | 11.8 11.8 9.5 | 1977 |
| 630 | 1.86, 1.77 | 1.86, 1.77 | 3.45, 0.76 | 9.1 9.1 9.6 | 3681 |
| 645 | 2.39, 0.45 | 2.39, 0.45 | 4.25, 0.94 | 5.0 5.0 12.7 | 1395 |
| 660 | 2.96, 0.38 | 2.96, 0.38 | 3.17, 3.69 | 7.2 7.2 18.8 | 3162 |
| 675 | 3.20, 0.96 | 3.20, 0.96 | 1.63, 0.98 | 9.1 9.1 4.4 | 2548 |
| 690 | 2.45, 0.48 | 2.45, 0.48 | 2.18, 0.48 | 5.3 5.3 4.2 | 1360 |
| 705 | 2.79, 0.17 | 2.79, 0.17 | 2.55, 0.20 | 6.3 6.3 5.4 | 490 |
| 720 | 3.01, 0.11 | 3.01, 0.11 | 2.82, 0.13 | 7.2 7.2 6.4 | 299 |
| 735 | 3.17, 0.08 | 3.17, 0.08 | 3.01, 0.10 | 7.9 7.9 7.2 | 231 |
| 750 | 3.30, 0.07 | 3.30, 0.07 | 3.16, 0.08 | 8.4 8.4 7.8 | 201 |
| 765 | 3.41, 0.07 | 3.41, 0.07 | 3.29, 0.08 | 8.9 8.9 8.4 | 187 |
| 780 | 3.52, 0.07 | 3.52, 0.07 | 3.41, 0.07 | 9.3 9.3 8.8 | 183 |
| 795 | 3.62, 0.07 | 3.62, 0.07 | 3.52, 0.07 | 9.7 9.7 9.3 | 184 |
| 810 | 3.73, 0.07 | 3.73, 0.07 | 3.63, 0.07 | 10.1 10.1 9.7 | 191 |
| 825 | 3.83, 0.07 | 3.83, 0.07 | 3.74, 0.08 | 10.5 10.5 10.1 | 201 |
| 840 | 3.94, 0.08 | 3.94, 0.08 | 3.85, 0.08 | 10.9 10.9 10.6 | 216 |
| 855 | 4.05, 0.09 | 4.05, 0.09 | 3.97, 0.09 | 11.3 11.3 11.0 | 234 |
| 870 | 4.17, 0.10 | 4.17, 0.10 | 4.09, 0.10 | 11.7 11.7 11.5 | 258 |
| 885 | 4.30, 0.11 | 4.30, 0.11 | 4.23, 0.11 | 12.2 12.2 12.0 | 287 |
| 900 | 4.44, 0.12 | 4.44, 0.12 | 4.38, 0.12 | 12.7 12.7 12.5 | 324 |
| 915 | 4.60, 0.14 | 4.60, 0.14 | 4.54, 0.14 | 13.3 13.3 13.1 | 370 |
| 930 | 4.79, 0.16 | 4.79, 0.16 | 4.73, 0.16 | 13.9 13.9 13.7 | 428 |
| 945 | 5.00, 0.19 | 5.00, 0.19 | 4.94, 0.19 | 14.6 14.6 14.4 | 502 |
| 960 | 5.25, 0.22 | 5.25, 0.22 | 5.20, 0.23 | 15.4 15.4 15.3 | 599 |
| 975 | 5.55, 0.28 | 5.55, 0.28 | 5.51, 0.29 | 16.3 16.3 16.3 | 729 |
| 990 | 5.91, 0.35 | 5.91, 0.35 | 5.90, 0.37 | 17.5 17.5 17.4 | 911 |
| 1005 | 6.38, 0.46 | 6.38, 0.46 | 6.41, 0.51 | 18.8 18.8 18.9 | 1180 |
| 1020 | 7.00, 0.63 | 7.00, 0.63 | 7.11, 0.74 | 20.5 20.5 20.8 | 1612 |
| 1035 | 7.86, 0.95 | 7.86, 0.95 | 8.13, 1.27 | 22.7 22.7 23.5 | 2427 |
| 1050 | 9.02, 1.68 | 9.02, 1.68 | 9.49, 2.85 | 25.6 25.6 27.3 | 4470 |
| 1065 | 10.30, 2.82 | 10.30, 2.82 | 7.96, 5.39 | 28.7 28.7 28.3 | 7950 |
| 1080 | 12.69, 5.70 | 12.69, 5.70 | 8.48, 4.25 | 34.3 34.3 27.3 | 10274 |
| 1095 | 11.56, 11.78 | 11.56, 11.78 | 11.91, 6.76 | 40.1 40.1 34.5 | 18753 |
| 1110 | 7.93, 16.25 | 7.93, 16.25 | 10.68, 17.62 | 45.1 45.1 46.4 | 31305 |
| 1125 | -2.59, 16.68 | -2.59, 16.68 | -3.27, 18.54 | 54.0 54.0 56.1 | 45068 |
| 1140 | -7.41, 11.28 | -7.41, 11.28 | -8.04, 8.19 | 61.2 61.2 65.3 | 45801 |
| 1155 | -6.49, 5.27 | -6.49, 5.27 | -5.02, 4.17 | 65.8 65.8 62.5 | 38004 |
| 1170 | -5.13, 2.86 | -5.13, 2.86 | -4.08, 2.66 | 69.9 69.9 64.7 | 33354 |
| 1185 | -3.52, 1.45 | -3.52, 1.45 | -2.71, 1.36 | 72.8 72.8 66.7 | 27407 |
| 1200 | -2.34, 0.88 | -2.34, 0.88 | -1.59, 0.88 | 72.1 72.1 61.4 | 22221 |
| 1215 | -1.53, 0.60 | -1.53, 0.60 | -0.77, 0.70 | 69.4 69.4 46.8 | 17674 |
| 1230 | -0.95, 0.44 | -0.95, 0.44 | -0.14, 0.75 | 64.4 64.4 22.3 | 13737 |
| 1245 | -0.50, 0.34 | -0.50, 0.34 | 0.18, 0.84 | 55.7 55.7 12.7 | 10786 |
| 1260 | -0.15, 0.27 | -0.15, 0.27 | 0.60, 1.11 | 39.8 39.8 7.9 | 8075 |
| 1275 | 0.13, 0.22 | 0.13, 0.22 | -0.02, 1.60 | 17.4 17.4 18.7 | 7427 |
| 1290 | 0.37, 0.18 | 0.37, 0.18 | -0.25, 0.75 | 6.1 6.1 26.3 | 5456 |
| 1305 | 0.56, 0.15 | 0.56, 0.15 | 0.12, 0.38 | 2.2 2.2 15.8 | 3140 |
| 1320 | 0.73, 0.13 | 0.73, 0.13 | 0.41, 0.24 | 0.7 0.7 5.1 | 1848 |
| 1335 | 0.88, 0.11 | 0.88, 0.11 | 0.64, 0.18 | 0.2 0.2 1.5 | 1293 |
| 1350 | 1.00, 0.10 | 1.00, 0.10 | 0.81, 0.14 | 0.1 0.1 0.4 | 996 |
| 1365 | 1.11, 0.09 | 1.11, 0.09 | 0.96, 0.12 | 0.1 0.1 0.1 | 808 |
| 1380 | 1.21, 0.08 | 1.21, 0.08 | 1.08, 0.10 | 0.3 0.3 0.1 | 676 |
| 1395 | 1.30, 0.07 | 1.30, 0.07 | 1.19, 0.08 | 0.4 0.4 0.2 | 579 |
| 1410 | 1.38, 0.06 | 1.38, 0.06 | 1.28, 0.07 | 0.7 0.7 0.4 | 505 |
| 1425 | 1.45, 0.06 | 1.45, 0.06 | 1.36, 0.07 | 0.9 0.9 0.6 | 445 |
| 1440 | 1.51, 0.05 | 1.51, 0.05 | 1.43, 0.06 | 1.1 1.1 0.8 | 397 |
| 1455 | 1.57, 0.05 | 1.57, 0.05 | 1.50, 0.05 | 1.3 1.3 1.0 | 356 |
| 1470 | 1.63, 0.04 | 1.63, 0.04 | 1.56, 0.05 | 1.5 1.5 1.2 | 323 |
| 1485 | 1.68, 0.04 | 1.68, 0.04 | 1.62, 0.04 | 1.7 1.7 1.4 | 294 |
| 1500 | 1.72, 0.04 | 1.72, 0.04 | 1.67, 0.04 | 1.8 1.8 1.6 | 269 |
| 1515 | 1.76, 0.03 | 1.76, 0.03 | 1.71, 0.04 | 2.0 2.0 1.8 | 248 |

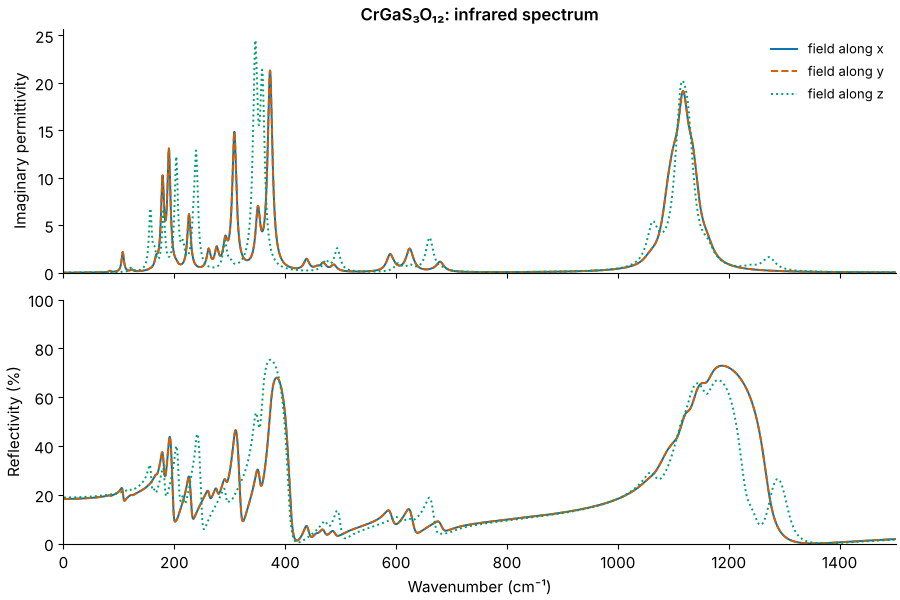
The imaginary permittivity (top) and the reflectivity at normal incidence (bottom) of ordering F1-3 (R3), for light polarised along each Cartesian axis. Each line has an assumed width of 3 cm⁻¹ plus 2% of its frequency.

Without damping, the widest bands of negative permittivity are 1162–1268 cm⁻¹ along x and y; 1163–1227 cm⁻¹ along z.

### Error bars

The whole strength is 14635 ± 1 km/mol per formula unit. Worked out again, it changes by 0.3 with the field's response from the other k-mesh.

The error bars are numerical, and rounded up. They leave out the functional's own error, which is usually the larger, and all effects of temperature.

## The polymorph's average

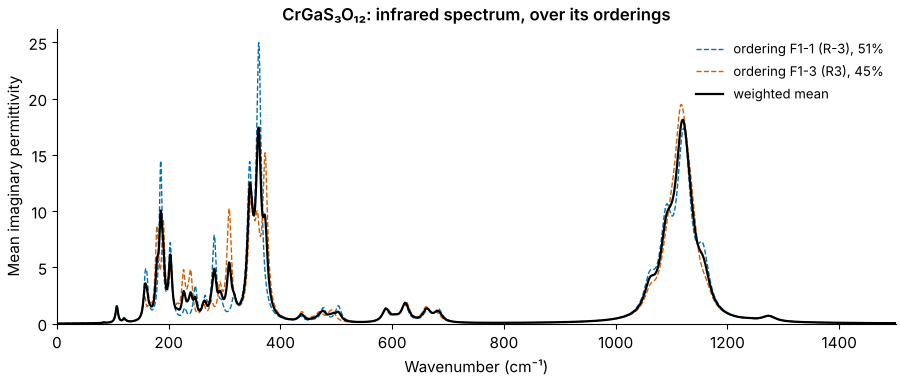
The infrared spectrum of each ordering that was calculated, with the share of the polymorph that it stands for at 300 K, and their mean, weighted by those shares alone. Real disorder would also widen the lines.

## Limits

Widths are assumed. Overtones, combinations, free carriers and the shifts that a powder's grains cause are left out.
